# Raman spectrum: Mg3TeI10, polymorph S1

The nominal charges in Mg3TeI10 are Mg +2, Te +4 and I -1.

## The Raman tensors

A vibration scatters light if it changes the polarisability. The modes are from r²SCAN+rVV10. Third-order perturbation theory in r²SCAN, in our DFT code, gives how a shift of each atom changes the cell's polarisability. It bounds its own error by the change between its k-meshes and by a sum rule.

It returned these slopes of the polarisability in Å², for a shift of each atom along each axis, and 1.32 Å² as the bound on any one's error. They were then made to sum to zero over the atoms, and averaged over the symmetry.

| Atom | Shift | xx | yy | zz | yz | xz | xy |
| --- | --- | --- | --- | --- | --- | --- | --- |
| Mg1 | x | 0.4118 | 0.9270 | 1.3300 | 0.0863 | 0.3066 | 0.1101 |
| Mg1 | y | 0.1725 | 0.6527 | -0.9147 | 0.3171 | -0.1508 | -0.0867 |
| Mg1 | z | -0.4461 | -0.9609 | 0.5803 | 0.2665 | -0.2326 | -0.3114 |
| Mg2 | x | 0.0567 | 0.5114 | -2.8259 | -0.4437 | 0.7034 | -0.0428 |
| Mg2 | y | 0.4416 | -0.0643 | 0.7651 | -0.8994 | 0.8099 | -0.3310 |
| Mg2 | z | 0.1209 | -0.7298 | -0.3308 | -0.4401 | -0.4284 | 0.2759 |
| Mg3 | x | -0.0567 | -0.5114 | 2.8259 | 0.4437 | -0.7034 | 0.0428 |
| Mg3 | y | -0.4416 | 0.0643 | -0.7651 | 0.8994 | -0.8099 | 0.3310 |
| Mg3 | z | -0.1209 | 0.7298 | 0.3308 | 0.4401 | 0.4284 | -0.2759 |
| Mg4 | x | 0.0000 | 0.0000 | 0.0000 | 0.0000 | 0.0000 | 0.0000 |
| Mg4 | y | 0.0000 | 0.0000 | 0.0000 | 0.0000 | 0.0000 | 0.0000 |
| Mg4 | z | 0.0000 | 0.0000 | 0.0000 | 0.0000 | 0.0000 | 0.0000 |
| Mg5 | x | 0.0000 | 0.0000 | 0.0000 | 0.0000 | 0.0000 | 0.0000 |
| Mg5 | y | 0.0000 | 0.0000 | 0.0000 | 0.0000 | 0.0000 | 0.0000 |
| Mg5 | z | 0.0000 | 0.0000 | 0.0000 | 0.0000 | 0.0000 | 0.0000 |
| Mg6 | x | -0.4118 | -0.9270 | -1.3300 | -0.0863 | -0.3066 | -0.1101 |
| Mg6 | y | -0.1725 | -0.6527 | 0.9147 | -0.3171 | 0.1508 | 0.0867 |
| Mg6 | z | 0.4461 | 0.9609 | -0.5803 | -0.2665 | 0.2326 | 0.3114 |
| Te1 | x | -0.0139 | 0.0351 | -0.0931 | 10.9734 | -0.0442 | -16.2867 |
| Te1 | y | -13.0969 | -60.4493 | -10.1541 | -0.0219 | 8.1480 | 0.0449 |
| Te1 | z | 0.0005 | 0.0541 | 0.0716 | -20.4057 | 0.0773 | 21.9484 |
| Te2 | x | 0.0139 | -0.0351 | 0.0931 | -10.9734 | 0.0442 | 16.2867 |
| Te2 | y | 13.0969 | 60.4493 | 10.1541 | 0.0219 | -8.1480 | -0.0449 |
| Te2 | z | -0.0005 | -0.0541 | -0.0716 | 20.4057 | -0.0773 | -21.9484 |
| I1 | x | 0.2791 | 0.3735 | 0.3050 | -0.9929 | 0.2235 | 0.0388 |
| I1 | y | -0.0528 | -0.3125 | -0.5478 | 0.9065 | -0.2613 | -0.0540 |
| I1 | z | 3.0492 | 4.1532 | 13.7993 | -1.8122 | 0.0961 | -0.5628 |
| I2 | x | 1.5763 | -1.4906 | -0.3199 | -2.6484 | -2.4809 | 1.0554 |
| I2 | y | 1.0614 | -0.9374 | -0.9939 | -2.6648 | 1.2914 | -1.3955 |
| I2 | z | -5.4924 | -5.8329 | -17.8088 | -1.1751 | 0.6674 | -0.2459 |
| I3 | x | -25.1416 | -21.2375 | -5.4415 | -3.1219 | 7.9321 | 23.8506 |
| I3 | y | 17.9685 | 61.8848 | 8.7652 | 12.0280 | -2.1532 | -21.2752 |
| I3 | z | 15.1030 | 24.0474 | 31.0917 | 17.1480 | -8.8496 | -4.9126 |
| I4 | x | -0.2791 | -0.3735 | -0.3050 | 0.9929 | -0.2235 | -0.0388 |
| I4 | y | 0.0528 | 0.3125 | 0.5478 | -0.9065 | 0.2613 | 0.0540 |
| I4 | z | -3.0492 | -4.1532 | -13.7993 | 1.8122 | -0.0961 | 0.5628 |
| I5 | x | -25.3280 | -21.3778 | -5.3972 | 3.0121 | 7.9163 | -23.8407 |
| I5 | y | -17.8923 | -61.6465 | -8.9226 | 12.1497 | 2.0940 | -21.2346 |
| I5 | z | 15.1220 | 24.2810 | 31.3068 | -17.1434 | -8.5796 | 4.8213 |
| I6 | x | 61.4046 | 14.2089 | 5.3998 | -0.5898 | 6.4344 | 7.1551 |
| I6 | y | 6.3958 | -2.6935 | 0.9470 | 5.2547 | -0.2060 | 16.2288 |
| I6 | z | 10.6979 | 9.7746 | 23.7966 | -0.6233 | 11.7091 | -3.1562 |
| I7 | x | -38.8579 | 2.3631 | 0.0925 | 0.0595 | 4.4814 | 0.0409 |
| I7 | y | 0.0284 | -0.0195 | 0.0637 | -4.2713 | -0.0322 | -1.1900 |
| I7 | z | 9.5325 | 1.0913 | 25.3040 | 0.1156 | -5.3881 | -0.0077 |
| I8 | x | -61.3316 | -14.2119 | -5.4184 | -0.4910 | -6.4625 | 7.1681 |
| I8 | y | 6.3878 | -2.6103 | 0.8840 | -5.2585 | -0.2529 | -16.2407 |
| I8 | z | -10.8071 | -9.7652 | -23.9955 | -0.5461 | -11.6697 | -3.1385 |
| I9 | x | 1.2354 | -0.3874 | 1.2328 | -0.2345 | -3.2077 | -0.1574 |
| I9 | y | 0.1496 | 0.1807 | -0.5920 | -0.8571 | 0.1782 | -1.2744 |
| I9 | z | -7.0541 | -4.1353 | -19.3298 | -0.1260 | -2.0909 | -0.1344 |
| I10 | x | 61.3316 | 14.2119 | 5.4184 | 0.4910 | 6.4625 | -7.1681 |
| I10 | y | -6.3878 | 2.6103 | -0.8840 | 5.2585 | 0.2529 | 16.2407 |
| I10 | z | 10.8071 | 9.7652 | 23.9955 | 0.5461 | 11.6697 | 3.1385 |
| I11 | x | -61.4046 | -14.2089 | -5.3998 | 0.5898 | -6.4344 | -7.1551 |
| I11 | y | -6.3958 | 2.6935 | -0.9470 | -5.2547 | 0.2060 | -16.2288 |
| I11 | z | -10.6979 | -9.7746 | -23.7966 | 0.6233 | -11.7091 | 3.1562 |
| I12 | x | 25.3280 | 21.3778 | 5.3972 | -3.0121 | -7.9163 | 23.8407 |
| I12 | y | 17.8923 | 61.6465 | 8.9226 | -12.1497 | -2.0940 | 21.2346 |
| I12 | z | -15.1220 | -24.2810 | -31.3068 | 17.1434 | 8.5796 | -4.8213 |
| I13 | x | -1.2354 | 0.3874 | -1.2328 | 0.2345 | 3.2077 | 0.1574 |
| I13 | y | -0.1496 | -0.1807 | 0.5920 | 0.8571 | -0.1782 | 1.2744 |
| I13 | z | 7.0541 | 4.1353 | 19.3298 | 0.1260 | 2.0909 | 0.1344 |
| I14 | x | 25.1416 | 21.2375 | 5.4415 | 3.1219 | -7.9321 | -23.8506 |
| I14 | y | -17.9685 | -61.8848 | -8.7652 | -12.0280 | 2.1532 | 21.2752 |
| I14 | z | -15.1030 | -24.0474 | -31.0917 | -17.1480 | 8.8496 | 4.9126 |
| I15 | x | 38.8579 | -2.3631 | -0.0925 | -0.0595 | -4.4814 | -0.0409 |
| I15 | y | -0.0284 | 0.0195 | -0.0637 | 4.2713 | 0.0322 | 1.1900 |
| I15 | z | -9.5325 | -1.0913 | -25.3040 | -0.1156 | 5.3881 | 0.0077 |
| I16 | x | -1.5763 | 1.4906 | 0.3199 | 2.6484 | 2.4809 | -1.0554 |
| I16 | y | -1.0614 | 0.9374 | 0.9939 | 2.6648 | -1.2914 | 1.3955 |
| I16 | z | 5.4924 | 5.8329 | 17.8088 | 1.1751 | -0.6674 | 0.2459 |
| I17 | x | -1.5544 | 1.5572 | -0.9711 | -2.5477 | 2.1606 | 1.0653 |
| I17 | y | 1.1286 | -0.7296 | -0.9980 | 3.0105 | 1.5374 | 1.3442 |
| I17 | z | 5.2522 | 5.8323 | 18.6635 | -1.1894 | -1.0596 | -0.2614 |
| I18 | x | 1.5544 | -1.5572 | 0.9711 | 2.5477 | -2.1606 | -1.0653 |
| I18 | y | -1.1286 | 0.7296 | 0.9980 | -3.0105 | -1.5374 | -1.3442 |
| I18 | z | -5.2522 | -5.8323 | -18.6635 | 1.1894 | 1.0596 | 0.2614 |
| I19 | x | -0.1024 | -0.0428 | -1.3499 | -0.5995 | -0.3550 | 0.1761 |
| I19 | y | -0.1962 | -0.2954 | -0.0606 | -0.7476 | -0.2051 | 0.0267 |
| I19 | z | -3.0689 | -4.0060 | -13.7935 | -1.7409 | -0.2424 | -0.3902 |
| I20 | x | 0.1024 | 0.0428 | 1.3499 | 0.5995 | 0.3550 | -0.1761 |
| I20 | y | 0.1962 | 0.2954 | 0.0606 | 0.7476 | 0.2051 | -0.0267 |
| I20 | z | 3.0689 | 4.0060 | 13.7935 | 1.7409 | 0.2424 | 0.3902 |

Summing over the atoms with a mode's eigenvector, over the roots of the masses, gives its Raman tensor, in Å²/√amu. A degenerate mode has one for each partner.

| cm⁻¹ | Symmetry | xx | yy | zz | yz | xz | xy |
| --- | --- | --- | --- | --- | --- | --- | --- |
| 30.7 | Ag | 0.007 | 0.009 | -0.002 | 0.228 | -0.014 | -0.056 |
| 37.0 | Ag | -0.009 | 0.015 | -0.008 | -0.755 | 0.015 | -0.938 |
| 42.6 | Ag | 0.817 | -1.089 | -0.492 | 0.025 | -0.452 | 0.034 |
| 43.2 | Ag | 0.029 | -0.010 | 0.002 | -0.916 | -0.007 | -0.908 |
| 46.0 | Ag | -0.153 | -1.259 | 0.508 | -0.067 | -0.275 | -0.196 |
| 51.0 | Ag | 0.002 | -0.179 | 0.042 | -0.105 | -0.021 | -0.638 |
| 53.9 | Ag | 0.261 | 4.207 | -0.974 | -0.051 | 0.701 | -0.107 |
| 60.9 | Ag | 1.625 | -0.537 | 0.053 | 0.031 | -0.880 | -0.029 |
| 62.3 | Ag | -0.641 | 0.180 | 0.312 | -0.051 | 0.255 | 0.001 |
| 63.6 | Ag | -0.355 | 0.686 | -0.018 | -0.163 | 0.359 | -0.142 |
| 64.8 | Ag | -0.022 | 0.044 | -0.016 | 0.633 | 0.034 | 0.245 |
| 65.1 | Ag | -0.610 | 0.082 | 0.339 | -0.211 | -0.083 | -0.145 |
| 65.7 | Ag | -0.190 | 0.198 | 0.031 | 1.132 | 0.065 | 1.065 |
| 67.5 | Ag | -2.634 | -1.348 | 2.875 | 0.036 | 0.237 | 0.070 |
| 69.5 | Ag | 0.120 | 0.026 | -0.005 | 0.434 | -0.079 | 3.252 |
| 72.2 | Ag | 0.402 | -1.071 | 0.318 | -0.118 | -0.403 | -0.220 |
| 74.5 | Ag | -0.085 | -0.233 | 0.363 | -0.116 | -0.092 | -0.430 |
| 75.1 | Ag | 0.097 | -0.163 | -0.027 | 0.584 | 0.058 | 1.168 |
| 77.3 | Ag | 0.133 | 0.250 | 0.158 | -0.154 | 0.000 | -0.544 |
| 79.3 | Ag | 0.005 | 0.110 | -0.103 | -0.461 | 0.011 | -1.564 |
| 80.3 | Ag | -0.010 | 0.181 | 0.049 | 0.263 | 0.021 | 0.602 |
| 81.2 | Ag | -0.003 | -0.063 | 0.058 | -0.296 | 0.019 | -0.722 |
| 89.0 | Ag | 0.045 | -0.246 | -0.815 | -0.057 | 0.308 | -0.072 |
| 92.4 | Ag | -0.737 | -0.372 | -0.608 | -0.112 | 0.540 | 0.009 |
| 95.6 | Ag | -1.796 | -1.375 | -2.260 | 0.057 | 1.980 | 0.009 |
| 98.5 | Ag | 4.715 | -0.257 | -2.589 | -0.009 | -0.621 | -0.003 |
| 103.2 | Ag | -0.026 | 0.143 | 0.209 | 0.021 | -0.054 | -0.084 |
| 104.2 | Ag | 0.698 | -0.097 | -0.137 | 0.235 | -0.333 | -0.146 |
| 108.6 | Ag | -2.878 | 0.352 | 3.892 | 0.029 | -0.522 | -0.021 |
| 112.8 | Ag | -10.835 | -3.001 | -5.636 | 0.000 | -1.530 | -0.001 |
| 139.0 | Ag | -0.026 | 0.009 | 0.014 | 0.562 | -0.017 | 0.296 |
| 163.0 | Ag | 0.058 | 0.071 | 0.005 | 4.372 | -0.021 | -5.916 |
| 167.4 | Ag | -0.361 | -0.361 | -0.186 | 0.733 | 0.151 | -0.808 |
| 173.1 | Ag | -0.749 | -1.807 | -0.547 | 0.140 | 0.045 | -0.067 |
| 179.7 | Ag | 5.142 | 13.417 | 4.060 | 0.001 | -1.659 | 0.001 |
| 191.7 | Ag | -0.242 | 0.000 | -0.329 | 0.447 | -0.259 | -0.116 |
| 199.0 | Ag | 0.522 | 1.699 | 0.613 | 0.101 | -0.537 | -0.084 |
| 230.1 | Ag | -0.059 | -0.052 | -0.880 | -0.143 | 0.133 | -0.009 |
| 235.0 | Ag | -0.076 | 0.138 | -0.285 | -0.240 | -0.079 | 0.149 |

## The lines of a powder

A powder sees only a tensor's mean a and its anisotropy γ, summed in squares over any partners. The activity, here for each primitive cell, is 45a² + 7γ², and the depolarisation ratio is 3γ²/(45a² + 4γ²), which is 0.75 unless the mode keeps the whole symmetry. For the strongest line, at 113 cm⁻¹ (Ag), a² = 42.1264 and γ² = 54.6986 Å⁴/amu, so 45a² + 7γ² = 2278.58. A line's area is the activity times (ν₀ − ν)⁴ (n + 1)/ν, where ν₀ is the laser's 18,797 cm⁻¹ and n is the mode's occupation, here 1.393 at 300 K. As the share of the light that is sent straight back, this line's is 3321 × 10⁻⁹ per cm and steradian.

| cm⁻¹ | Symmetry | a² | γ² | Activity (Å⁴/amu) | Depolarisation | Area (strongest = 100) | Kinetic energy and motion |
| --- | --- | --- | --- | --- | --- | --- | --- |
| 30.7 | Ag | 0 | 0.166 | 1.16 | 0.75 | 0.6 | I 92% |
| 37.0 | Ag | 0 | 4.35 | 30.4 | 0.75 | 10.6 | I 87% |
| 42.6 | Ag | 0.0650 | 3.47 | 27.2 | 0.62 | 7.3 | I 99% |
| 43.2 | Ag | 0.0001 | 4.99 | 35.0 | 0.75 | 9.1 | I 92% |
| 46.0 | Ag | 0.0908 | 2.75 | 23.3 | 0.55 | 5.4 | I 89% |
| 51.0 | Ag | 0.0020 | 1.30 | 9.18 | 0.74 | 1.7 | I 85% |
| 53.9 | Ag | 1.36 | 23.5 | 225 | 0.45 | 38.5 | I 81%, Te 18% |
| 60.9 | Ag | 0.144 | 6.08 | 49.0 | 0.59 | 6.6 | I 95% |
| 62.3 | Ag | 0.0025 | 1.00 | 7.13 | 0.73 | 0.9 | I 96% |
| 63.6 | Ag | 0.0109 | 1.37 | 10.1 | 0.69 | 1.3 | I 87% |
| 64.8 | Ag | 0 | 1.39 | 9.74 | 0.75 | 1.2 | I 99% |
| 65.1 | Ag | 0.0040 | 0.940 | 6.76 | 0.72 | 0.8 | I 99% |
| 65.7 | Ag | 0.0002 | 7.38 | 51.6 | 0.75 | 6.1 | I 81%, Te 18% |
| 67.5 | Ag | 0.136 | 25.1 | 182 | 0.71 | 20.3 | I 96% |
| 69.5 | Ag | 0.0022 | 32.3 | 226 | 0.75 | 24.0 | I 97% |
| 72.2 | Ag | 0.0137 | 2.73 | 19.7 | 0.71 | 1.9 | I 99% |
| 74.5 | Ag | 0.0002 | 0.908 | 6.37 | 0.75 | 0.6 | I 95% |
| 75.1 | Ag | 0.0010 | 5.18 | 36.3 | 0.75 | 3.3 | I 98% |
| 77.3 | Ag | 0.0325 | 0.970 | 8.25 | 0.54 | 0.7 | I 97% |
| 79.3 | Ag | 0 | 8.01 | 56.0 | 0.75 | 4.7 | I 90% |
| 80.3 | Ag | 0.0054 | 1.32 | 9.51 | 0.72 | 0.8 | I 95% |
| 81.2 | Ag | 0 | 1.84 | 12.9 | 0.75 | 1.0 | I 96% |
| 89.0 | Ag | 0.114 | 0.884 | 11.3 | 0.31 | 0.8 | I 94% |
| 92.4 | Ag | 0.328 | 1.01 | 21.9 | 0.16 | 1.4 | I 94% |
| 95.6 | Ag | 3.28 | 12.4 | 234 | 0.19 | 13.8 | I 89% |
| 98.5 | Ag | 0.389 | 42.9 | 318 | 0.68 | 17.8 | I 100% |
| 103.2 | Ag | 0.0118 | 0.0754 | 1.06 | 0.27 | 0.1 | I 100% |
| 104.2 | Ag | 0.0238 | 1.23 | 9.66 | 0.62 | 0.5 | I 99% |
| 108.6 | Ag | 0.207 | 35.2 | 256 | 0.70 | 12.0 | I 100% |
| 112.8 | Ag | 42.1 | 54.7 | 2279 | 0.08 | 100.0 | I 98%; stretches Te–I |
| 139.0 | Ag | 0 | 1.21 | 8.48 | 0.75 | 0.3 | Te 65%, I 35%; stretches Te–I |
| 163.0 | Ag | 0.0020 | 162 | 1137 | 0.75 | 26.3 | Te 50%, I 48%; stretches Te–I |
| 167.4 | Ag | 0.0915 | 3.67 | 29.8 | 0.59 | 0.7 | Mg 86%; stretches Mg–I |
| 173.1 | Ag | 1.07 | 1.45 | 58.3 | 0.08 | 1.2 | Mg 87%; stretches Mg–I |
| 179.7 | Ag | 56.9 | 86.9 | 3166 | 0.09 | 62.2 | Te 53%, I 44%; stretches Te–I |
| 191.7 | Ag | 0.0361 | 0.928 | 8.12 | 0.52 | 0.1 | Mg 91%; stretches Mg–I |
| 199.0 | Ag | 0.893 | 2.21 | 55.6 | 0.14 | 0.9 | Mg 88%; stretches Mg–I |
| 230.1 | Ag | 0.109 | 0.794 | 10.5 | 0.29 | 0.1 | Mg 95%; stretches Mg–I |
| 235.0 | Ag | 0.0055 | 0.391 | 2.99 | 0.65 | 0.0 | Mg 94%; stretches Mg–I |

The Raman tensors are static ones, which hold for a laser well below the crystal's electronic transitions. On its k-mesh, r²SCAN+rVV10 gives a gap of 2.12 eV and a smallest direct gap of 2.16 eV. The r²SCAN run for the field gives a gap of 2.13 eV on its own mesh. The laser's 2.33 eV is above every gap calculated here, so the crystal is likely to absorb the light and scatter it resonantly.

These gaps are only a guide to where absorption starts, since semilocal functionals tend to make gaps too small, a k-mesh can miss the band edges, and excitons are left out. The modes' frequencies and symmetries don't depend on the laser, but the strengths are those of scattering far from resonance, and a spectrum measured with this laser may have different ones.

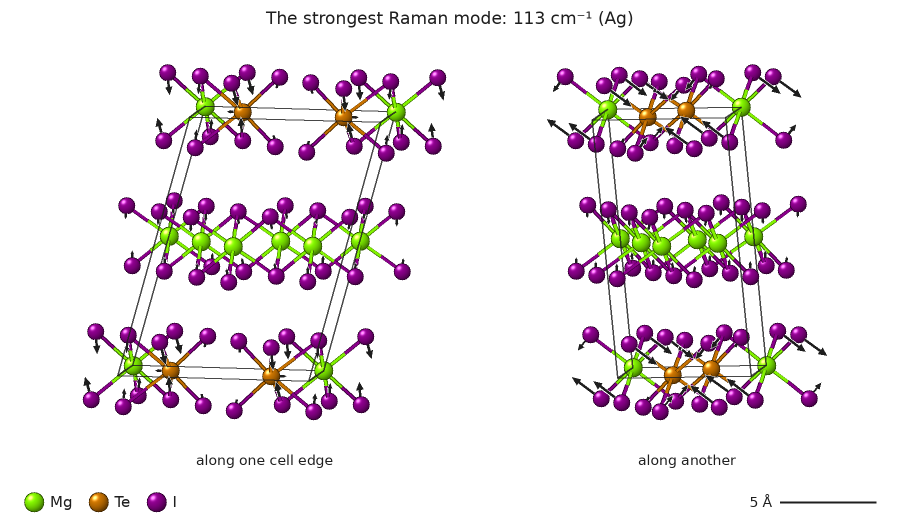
The strongest Raman mode of polymorph S1 of Mg3TeI10, at 113 cm⁻¹ (Ag). Its kinetic energy and motion: I 98%; stretches Te–I. The arrows give the atoms' displacements, much enlarged and seen along two edges of the cell. Those under 15% of the largest are left out.

With each line a Lorentzian of 6 cm⁻¹, an assumed width, the spectrum's peaks are as follows, in % of the tallest.

| cm⁻¹ | Height |
| --- | --- |
| 38 | 16.3 |
| 43 | 24.0 |
| 54 | 43.1 |
| 68 | 47.4 |
| 98 | 30.5 |
| 113 | 100.0 |
| 163 | 27.5 |
| 180 | 60.0 |
| 230 | 0.5 |

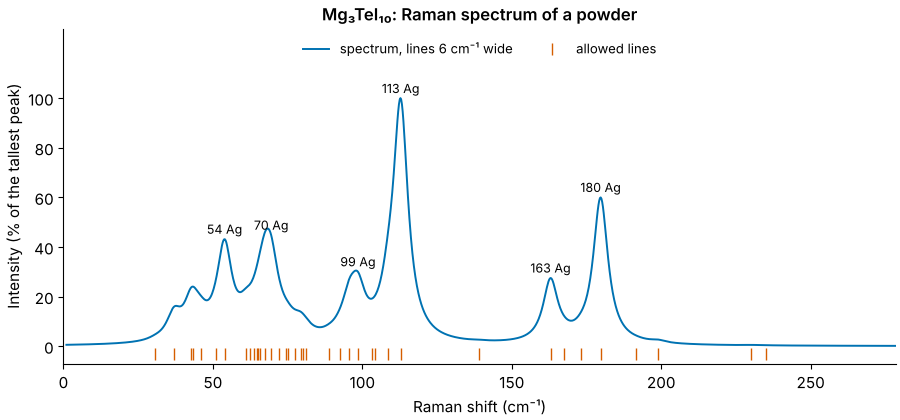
The Stokes Raman spectrum of a powder of polymorph S1 of Mg3TeI10, for a laser at 532 nm and 300 K, with resonance left out, with an assumed width of 6 cm⁻¹. The ticks mark every real line that symmetry allows.

## Error bars

The program's bound of 1.32 Å² is 2% of the largest slope, 61.9 Å². An area goes as a slope's square, so the strongest lines' areas are within about 5%, and weak lines' less well.

The error bars are numerical, and rounded up. They leave out the functional's own error, which is usually the larger, and all effects of temperature.

```
Our DFT code, r²SCAN, the Raman tensors by third-order perturbation theory: 28 atoms (P-1 at rest), 4×3×2 k-points, 500 eV, 24.2 min on one NVIDIA GB200 GPU
```

## Limits

The polarisability is the static one. Widths are assumed, and overtones and longitudinal lines are left out.
